# The orderings of Cs6SrCaEuHg2PbCl18 on framework F1

The nominal charges in Cs6SrCaEuHg2PbCl18 are Cs +1, Sr +2, Ca +2, Eu +2, Hg +2, Pb +2 and Cl -1. This lists ways in which its elements can be arranged on one framework, each relaxed, atoms and cell together. These energies come from a learned interatomic potential, not from DFT, and are for static structures at zero pressure.

Framework F1 was taken from state S2. In its cell of 60 atoms, Ca, Sr, Eu, Hg and Pb share sites, which gives 1247400 arrangements. With the shared sites taken as alike it has space group P4/mbm, and 16 symmetry operations map the cell on itself. 4137 distinct ones were relaxed. A lattice cluster expansion proposed most of them, by importance sampling, but every energy is the potential's own.

The mean cell, in Å and degrees: a 7.615, b 7.616, c 32.972, α 90.0, β 90.0, γ 90.0
Its other atoms, in fractional coordinates:
Cs 0.499 0.000 0.583
Cs 0.000 0.500 0.084
Cs 0.001 0.500 0.251
Cs 0.500 0.000 0.754
Cs 0.499 0.000 0.916
Cs 0.000 0.499 0.419
Cs 0.000 0.499 0.583
Cs 0.500 0.000 0.084
Cs 0.500 0.000 0.251
Cs 0.000 0.500 0.754
Cs 0.000 0.500 0.916
Cs 0.500 0.999 0.419
Cl 0.203 0.299 0.669
Cl 0.793 0.295 0.000
Cl 0.282 0.784 0.167
Cl 0.750 0.747 0.501
Cl 0.001 0.000 0.585
Cl 0.501 0.500 0.083
Cl 0.710 0.793 0.334
Cl 0.703 0.201 0.668
Cl 0.750 0.252 0.835
Cl 0.784 0.718 0.168
Cl 0.499 0.500 0.251
Cl 0.999 0.999 0.752
Cl 0.295 0.208 0.001
Cl 0.208 0.709 0.335
Cl 0.252 0.752 0.501
Cl 0.252 0.250 0.835
Cl 0.000 0.000 0.918
Cl 0.501 0.500 0.418
Cl 0.796 0.701 0.668
Cl 0.207 0.706 0.000
Cl 0.718 0.216 0.168
Cl 0.249 0.253 0.501
Cl 0.499 0.499 0.584
Cl 0.000 0.000 0.085
Cl 0.290 0.207 0.335
Cl 0.297 0.799 0.669
Cl 0.250 0.748 0.835
Cl 0.217 0.282 0.167
Cl 0.001 0.000 0.251
Cl 0.501 0.501 0.753
Cl 0.705 0.792 0.000
Cl 0.792 0.291 0.335
Cl 0.748 0.248 0.501
Cl 0.748 0.750 0.835
Cl 0.500 0.500 0.917
Cl 0.999 0.000 0.417
The shared sites:
1 0.500 0.500 0.167
2 0.000 0.000 0.168
3 0.500 0.500 0.334
4 0.000 0.000 0.334
5 0.000 0.000 0.001
6 0.500 0.500 0.000
7 0.000 0.000 0.835
8 0.500 0.500 0.501
9 0.500 0.500 0.835
10 0.000 0.000 0.501
11 0.000 0.000 0.668
12 0.500 0.500 0.668

Each line gives the elements on the shared sites in that order, the space group before relaxing if it isn't P1, the number of arrangements that symmetry makes the same as this one, the relaxed volume in Å³/atom, and the energy in meV per atom above the lowest state of Cs6SrCaEuHg2PbCl18 that the search found. These are the 100 lowest of the 4137, in no order.

Hg Hg Eu Pb Hg Hg Eu Ca Pb Ca Sr Sr, P4, ×4, 31.86, +1.2
Sr Sr Eu Eu Ca Ca Hg Pb Hg Pb Hg Hg, P4bm, ×2, 32.07, +1.2
Eu Sr Ca Ca Sr Eu Hg Pb Hg Pb Hg Hg, P4, ×4, 31.98, +0.7
Pb Pb Hg Hg Ca Ca Eu Hg Eu Hg Sr Sr, P4bm, ×2, 31.97, +0.4
Pb Pb Sr Eu Hg Hg Hg Ca Hg Ca Sr Eu, P4, ×4, 31.99, +0.4
Eu Eu Sr Sr Ca Ca Pb Hg Pb Hg Hg Hg, P4bm, ×2, 31.97, +0.7
Pb Pb Hg Hg Sr Sr Eu Hg Eu Hg Ca Ca, P4bm, ×2, 32.09, +1.4
Pb Pb Sr Sr Hg Hg Hg Ca Hg Ca Eu Eu, P4bm, ×2, 31.97, +0.4
Eu Sr Hg Hg Ca Ca Sr Hg Eu Hg Pb Pb, P4, ×4, 32.00, +0.4
Eu Sr Sr Eu Pb Pb Hg Ca Hg Ca Hg Hg, P4, ×4, 32.06, +1.4
Ca Eu Sr Ca Eu Sr Hg Pb Hg Pb Hg Hg, P4, ×4, 32.08, +1.5
Hg Hg Hg Hg Pb Pb Eu Sr Sr Eu Ca Ca, P4, ×4, 32.01, +0.6
Hg Hg Pb Pb Hg Hg Eu Ca Eu Ca Sr Sr, P4bm, ×2, 32.00, +0.6
Pb Pb Eu Eu Hg Hg Hg Sr Hg Sr Ca Ca, P4bm, ×2, 32.09, +1.2
Pb Pb Hg Hg Sr Eu Eu Hg Sr Hg Ca Ca, P4, ×4, 32.09, +1.4
Pb Pb Hg Hg Ca Ca Sr Hg Sr Hg Eu Eu, P4bm, ×2, 31.95, +0.7
Hg Hg Sr Eu Hg Hg Pb Sr Pb Ca Eu Ca, P4, ×4, 32.06, +1.4
Ca Ca Eu Eu Sr Sr Hg Pb Hg Pb Hg Hg, P4bm, ×2, 31.95, +0.4
Hg Hg Pb Pb Hg Hg Eu Ca Eu Sr Ca Sr, P4, ×4, 32.05, +1.3
Hg Hg Hg Hg Sr Sr Ca Pb Ca Eu Eu Pb, P4, ×4, 32.00, +1.4
Hg Hg Hg Hg Pb Pb Eu Sr Eu Sr Ca Ca, P4bm, ×2, 31.98, +0.2
Ca Ca Sr Eu Eu Sr Hg Hg Hg Hg Pb Pb, P4/m, ×2, 31.57, +0.3
Pb Pb Hg Hg Hg Hg Eu Eu Ca Sr Ca Sr, P4, ×4, 31.83, +1.5
Ca Ca Sr Sr Eu Eu Hg Hg Hg Hg Pb Pb, P4bm, ×2, 31.56, 0.0
Sr Ca Ca Eu Pb Pb Hg Eu Hg Sr Hg Hg, P4, ×4, 32.04, +1.5
Ca Eu Sr Ca Pb Pb Hg Eu Hg Sr Hg Hg, P4, ×4, 32.03, +1.4
Sr Eu Ca Sr Hg Hg Hg Eu Hg Ca Pb Pb, P4, ×4, 32.10, +1.4
Hg Hg Hg Hg Pb Pb Sr Ca Sr Ca Eu Eu, P4bm, ×2, 32.07, +1.4
Sr Ca Ca Sr Hg Hg Pb Eu Pb Eu Hg Hg, P4, ×4, 31.65, +1.2
Hg Hg Pb Pb Eu Sr Eu Hg Sr Hg Ca Ca, P4, ×4, 31.81, +1.1
Eu Sr Pb Pb Ca Ca Sr Hg Eu Hg Hg Hg, P4, ×4, 32.01, +0.4
Hg Hg Hg Hg Sr Eu Sr Pb Eu Pb Ca Ca, P4, ×4, 31.97, +1.2
Hg Hg Sr Eu Hg Hg Pb Eu Pb Sr Ca Ca, P4, ×4, 31.99, +0.8
Ca Ca Sr Sr Eu Eu Hg Pb Hg Pb Hg Hg, P4bm, ×2, 31.81, +1.2
Hg Hg Hg Hg Pb Pb Eu Ca Eu Ca Sr Sr, P4bm, ×2, 32.10, +1.3
Ca Ca Sr Eu Eu Sr Pb Hg Pb Hg Hg Hg, P4, ×4, 31.99, +0.4
Hg Hg Hg Hg Pb Pb Ca Eu Ca Sr Sr Eu, P4, ×4, 31.98, +1.2
Ca Ca Sr Sr Eu Eu Pb Hg Hg Hg Hg Pb, P4, ×4, 31.91, +1.2
Pb Pb Ca Eu Hg Hg Hg Sr Hg Ca Eu Sr, P4, ×4, 32.07, +1.4
Ca Ca Sr Sr Pb Pb Hg Eu Hg Eu Hg Hg, P4bm, ×2, 31.96, +0.5
Sr Eu Hg Hg Eu Sr Ca Hg Ca Hg Pb Pb, P4, ×4, 31.97, +1.1
Pb Pb Eu Eu Hg Hg Hg Ca Hg Ca Sr Sr, P4bm, ×2, 31.98, 0.0
Hg Hg Hg Hg Eu Sr Ca Pb Ca Pb Sr Eu, P4, ×4, 31.98, +0.8
Hg Hg Pb Pb Hg Hg Ca Eu Sr Eu Sr Ca, P4, ×4, 32.06, +1.3
Hg Hg Pb Pb Hg Hg Eu Sr Eu Sr Ca Ca, P4bm, ×2, 31.98, +0.4
Eu Eu Ca Ca Pb Pb Hg Sr Hg Sr Hg Hg, P4bm, ×2, 31.96, +0.1
Sr Sr Eu Eu Pb Pb Hg Ca Hg Ca Hg Hg, P4bm, ×2, 32.10, +1.2
Pb Pb Hg Hg Ca Ca Eu Hg Sr Hg Sr Eu, P4, ×4, 31.97, +1.3
Hg Hg Pb Pb Hg Hg Sr Ca Eu Ca Eu Sr, P4, ×4, 31.98, +0.8
Eu Eu Hg Hg Sr Sr Ca Hg Ca Hg Pb Pb, P4bm, ×2, 31.95, +0.5
Sr Sr Eu Pb Ca Ca Eu Hg Pb Hg Hg Hg, P4, ×4, 31.85, +1.2
Ca Eu Eu Ca Pb Pb Hg Sr Hg Sr Hg Hg, P4, ×4, 32.06, +1.3
Eu Pb Sr Pb Hg Hg Hg Ca Hg Ca Sr Eu, P4, ×4, 31.99, +1.4
Eu Eu Hg Hg Ca Ca Sr Hg Sr Hg Pb Pb, P4bm, ×2, 31.96, +0.4
Sr Sr Ca Ca Eu Eu Hg Hg Hg Hg Pb Pb, P4bm, ×2, 31.86, +0.8
Eu Eu Ca Ca Sr Sr Pb Hg Pb Hg Hg Hg, P4bm, ×2, 32.06, +1.4
Ca Ca Eu Sr Pb Pb Hg Eu Hg Sr Hg Hg, P4, ×4, 31.97, +1.0
Sr Sr Eu Eu Hg Hg Hg Ca Hg Ca Pb Pb, P4bm, ×2, 31.97, +0.4
Pb Eu Pb Eu Hg Hg Hg Ca Hg Ca Sr Sr, P4, ×4, 31.98, +1.2
Sr Ca Ca Eu Sr Eu Hg Pb Hg Pb Hg Hg, P4, ×4, 32.05, +1.2
Sr Eu Eu Sr Ca Ca Hg Pb Hg Pb Hg Hg, P4, ×4, 32.11, +1.4
Hg Hg Eu Pb Hg Hg Sr Eu Sr Pb Ca Ca, P4, ×4, 31.98, +1.2
Ca Ca Eu Eu Hg Hg Pb Sr Pb Sr Hg Hg, P4bm, ×2, 31.61, +1.2
Ca Ca Eu Sr Eu Sr Pb Hg Pb Hg Hg Hg, P4, ×4, 31.99, +0.6
Pb Pb Ca Ca Hg Hg Hg Eu Hg Sr Sr Eu, P4, ×4, 31.98, +0.8
Ca Sr Sr Ca Hg Hg Hg Eu Hg Eu Pb Pb, P4, ×4, 32.07, +1.3
Eu Eu Sr Sr Pb Pb Hg Ca Hg Ca Hg Hg, P4bm, ×2, 32.08, +1.2
Hg Hg Hg Hg Sr Ca Ca Pb Sr Pb Eu Eu, P4, ×4, 32.08, +1.5
Pb Pb Sr Eu Hg Hg Hg Sr Hg Eu Ca Ca, P4, ×4, 32.10, +1.4
Hg Hg Hg Hg Ca Ca Sr Pb Sr Pb Eu Eu, P4bm, ×2, 32.10, +1.3
Eu Eu Ca Ca Sr Sr Hg Hg Hg Hg Pb Pb, P4bm, ×2, 31.60, +1.2
Sr Eu Hg Hg Sr Eu Ca Hg Ca Hg Pb Pb, P4, ×4, 31.96, +1.0
Pb Pb Hg Hg Hg Hg Eu Ca Sr Ca Eu Sr, P4, ×4, 31.84, +1.1
Hg Hg Hg Hg Eu Sr Ca Pb Ca Pb Eu Sr, P4, ×4, 32.01, +0.6
Hg Hg Hg Hg Eu Eu Sr Pb Sr Pb Ca Ca, P4bm, ×2, 31.97, +0.5
Sr Sr Ca Ca Hg Hg Hg Eu Hg Eu Pb Pb, P4bm, ×2, 31.98, +0.2
Sr Sr Ca Ca Pb Pb Hg Eu Hg Eu Hg Hg, P4bm, ×2, 31.97, +0.4
Hg Hg Hg Hg Eu Eu Ca Pb Ca Pb Sr Sr, P4bm, ×2, 31.97, +0.6
Pb Pb Hg Hg Hg Hg Sr Ca Sr Ca Eu Eu, P4bm, ×2, 31.85, +0.8
Pb Pb Eu Sr Hg Hg Hg Ca Hg Ca Sr Eu, P4, ×4, 31.99, +0.4
Ca Ca Hg Hg Sr Sr Eu Hg Eu Hg Pb Pb, P4bm, ×2, 32.07, +1.4
Eu Eu Pb Pb Ca Sr Sr Hg Ca Hg Hg Hg, P4, ×4, 32.05, +1.3
Hg Hg Pb Pb Eu Sr Sr Hg Eu Hg Ca Ca, P4, ×4, 31.88, +1.3
Ca Ca Eu Sr Pb Pb Hg Sr Hg Eu Hg Hg, P4, ×4, 31.99, +0.8
Eu Sr Pb Pb Ca Ca Eu Hg Sr Hg Hg Hg, P4, ×4, 31.97, +0.4
Ca Ca Eu Sr Eu Sr Hg Hg Hg Hg Pb Pb, P4212, ×2, 31.57, +0.3
Hg Hg Hg Hg Sr Sr Eu Pb Eu Pb Ca Ca, P4bm, ×2, 32.00, +0.6
Pb Pb Hg Hg Eu Eu Sr Hg Ca Hg Ca Sr, P4, ×4, 32.08, +1.3
Sr Sr Pb Eu Ca Ca Eu Hg Pb Hg Hg Hg, P4, ×4, 31.96, +1.1
Ca Sr Sr Ca Eu Eu Hg Hg Hg Hg Pb Pb, P4, ×4, 31.63, +1.2
Sr Eu Sr Eu Pb Pb Hg Ca Hg Ca Hg Hg, P4, ×4, 32.12, +1.4
Sr Eu Hg Hg Ca Ca Sr Hg Eu Hg Pb Pb, P4, ×4, 31.97, +0.4
Hg Hg Pb Pb Ca Ca Sr Hg Sr Hg Eu Eu, P4bm, ×2, 31.88, +1.1
Hg Hg Ca Ca Hg Hg Pb Eu Pb Eu Sr Sr, P4bm, ×2, 32.07, +1.4
Hg Hg Pb Pb Sr Eu Ca Hg Ca Hg Sr Eu, P4, ×4, 31.56, +0.3
Ca Ca Eu Eu Hg Hg Hg Sr Hg Sr Pb Pb, P4bm, ×2, 32.06, +1.4
Hg Hg Pb Pb Eu Eu Sr Hg Sr Hg Ca Ca, P4bm, ×2, 31.87, +0.9
Hg Hg Pb Pb Hg Hg Sr Sr Eu Eu Ca Ca, P4, ×4, 31.99, +0.4
Sr Sr Ca Ca Eu Eu Hg Pb Hg Pb Hg Hg, P4bm, ×2, 31.98, +0.6
Eu Sr Hg Hg Eu Sr Ca Pb Ca Pb Hg Hg, P4, ×4, 31.59, +1.5

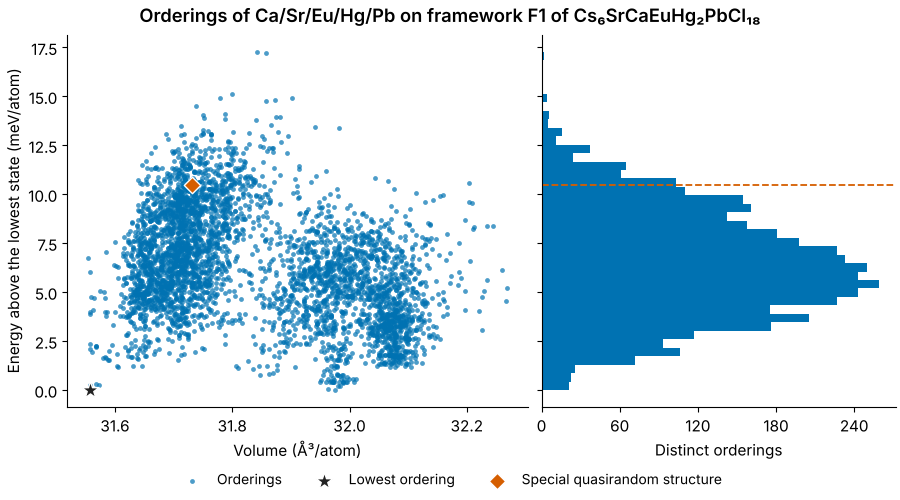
A sample of 4,137 orderings of Ca/Sr/Eu/Hg/Pb in the 60-atom cell of framework F1, weighted towards low energies, lies from 0.0 to +17.3 meV/atom once relaxed. The special quasirandom structure lies at +10.5.
